# Raman spectrum: Fe5Ni4O2F14, polymorph F1 (part 2 of 2)

Calculated with our DFT code (HSE06).

The nominal charges in Fe5Ni4O2F14 are Fe +2, Ni +2, O -2 and F -1.

## The lines of a powder

A powder sees only a tensor's mean a and its anisotropy γ, summed in squares over any partners. The activity, here for each primitive cell, is 45a² + 7γ², and the depolarisation ratio is 3γ²/(45a² + 4γ²), which is 0.75 unless the mode keeps the whole symmetry. For the strongest line, at 271 cm⁻¹ (A), a² = 0.0794 and γ² = 0.1599 Å⁴/amu, so 45a² + 7γ² = 4.69. A line's area is the activity times (ν₀ − ν)⁴ (n + 1)/ν, where ν₀ is the laser's 18,797 cm⁻¹ and n is the mode's occupation, here 0.374 at 300 K. These modes include polar ones. Light that is sent straight back makes a wave along its own path, whose field mixes those modes and moves some of their scattering to other frequencies. So the waves were found for 300 directions, and each one's scattering was shared among the modes that it is made of, with a weight of 1/(1 + (Δ/15 cm⁻¹)⁴) for its distance Δ from each. That usually lowers a polar line's activity, and mixing can raise it. The depolarisation ratios are those of the plain tensors. For this line the activity that is seen becomes 4.60. As the share of the light that is sent straight back, this line's is 2.79 × 10⁻⁹ per cm and steradian.

| cm⁻¹ | Symmetry | a² | γ² | Activity (Å⁴/amu) | Activity seen | Depolarisation | Area (strongest = 100) | Kinetic energy and motion |
| --- | --- | --- | --- | --- | --- | --- | --- | --- |
| 42.4 | A | 0 | 0.0012 | 0.0093 | 0.0092 | 0.65 | 5.3 | Ni 34%, Fe 31%, F 30% |
| 51.1 | A | 0 | 0.0032 | 0.0233 | 0.0233 | 0.71 | 9.4 | Fe 40%, F 38%, Ni 22% |
| 64.2 | A | 0.0017 | 0.0017 | 0.0881 | 0.0882 | 0.06 | 23.3 | F 41%, Fe 30%, Ni 28% |
| 69.9 | A | 0 | 0.0036 | 0.0253 | 0.0252 | 0.75 | 5.7 | F 33%, Fe 31%, Ni 29% |
| 75.2 | A | 0.0001 | 0.0046 | 0.0382 | 0.0376 | 0.57 | 7.4 | F 48%, Fe 25%, Ni 24% |
| 83.3 | A | 0.0015 | 0.0068 | 0.114 | 0.116 | 0.22 | 18.9 | F 54%, Fe 23%, Ni 22% |
| 87.3 | A | 0.0032 | 0.0099 | 0.214 | 0.212 | 0.16 | 31.6 | F 57%, Ni 21%, Fe 21% |
| 95.6 | A | 0.0004 | 0.0070 | 0.0683 | 0.0674 | 0.45 | 8.5 | F 58%, Fe 33% |
| 98.2 | A | 0.0002 | 0.0110 | 0.0836 | 0.0835 | 0.65 | 10.1 | F 43%, Fe 42% |
| 103.4 | A | 0.0009 | 0.0051 | 0.0786 | 0.0787 | 0.24 | 8.7 | F 66%, Fe 24% |
| 103.8 | A | 0.0003 | 0.0028 | 0.0351 | 0.0345 | 0.32 | 3.8 | F 58%, Fe 29% |
| 107.9 | A | 0.0011 | 0.0095 | 0.117 | 0.117 | 0.32 | 11.9 | F 63%, Ni 19%, Fe 17% |
| 111.4 | A | 0 | 0.0048 | 0.0340 | 0.0343 | 0.74 | 3.3 | F 54%, Fe 33% |
| 113.6 | A | 0.0001 | 0.0033 | 0.0262 | 0.0262 | 0.62 | 2.4 | F 66%, Fe 19% |
| 115.6 | A | 0.0002 | 0.0081 | 0.0661 | 0.0664 | 0.58 | 6.0 | F 63%, Fe 26% |
| 117.3 | A | 0.0012 | 0.0041 | 0.0838 | 0.0848 | 0.17 | 7.4 | F 66%, Fe 18%, Ni 15% |
| 123.4 | A | 0 | 0.0066 | 0.0462 | 0.0448 | 0.75 | 3.6 | F 39%, Fe 39%, Ni 21% |
| 124.8 | A | 0.0001 | 0.0052 | 0.0422 | 0.0356 | 0.59 | 2.8 | F 43%, Fe 35%, Ni 22% |
| 125.4 | A | 0.0014 | 0.0219 | 0.214 | 0.218 | 0.44 | 17.0 | Fe 53%, F 28%, Ni 18% |
| 127.6 | A | 0.0004 | 0.0195 | 0.155 | 0.157 | 0.60 | 11.9 | Fe 49%, Ni 25%, F 25% |
| 130.2 | A | 0 | 0.0075 | 0.0524 | 0.0522 | 0.75 | 3.8 | Fe 48%, F 26%, Ni 25% |
| 138.8 | A | 0.0015 | 0.0028 | 0.0861 | 0.0838 | 0.11 | 5.5 | Fe 48%, Ni 26%, F 26% |
| 141.2 | A | 0 | 0.0634 | 0.445 | 0.449 | 0.75 | 28.5 | Fe 45%, F 29%, Ni 23% |
| 145.2 | A | 0 | 0.0021 | 0.0164 | 0.0187 | 0.62 | 1.1 | F 74%, Fe 16% |
| 147.5 | A | 0.0003 | 0.0027 | 0.0327 | 0.0330 | 0.34 | 1.9 | F 84% |
| 152.6 | A | 0 | 0.0081 | 0.0576 | 0.0601 | 0.74 | 3.3 | Fe 45%, F 37%, Ni 18% |
| 153.8 | A | 0.0028 | 0.0170 | 0.247 | 0.235 | 0.26 | 12.9 | F 53%, Fe 30%, Ni 16% |
| 155.3 | A | 0.0005 | 0.0021 | 0.0350 | 0.0459 | 0.22 | 2.5 | F 52%, Ni 26%, Fe 21% |
| 155.6 | A | 0 | 0.0061 | 0.0427 | 0.0438 | 0.74 | 2.4 | Fe 41%, F 36%, Ni 22% |
| 158.2 | A | 0 | 0.0210 | 0.147 | 0.140 | 0.75 | 7.3 | F 39%, Fe 38%, Ni 23% |
| 161.8 | A | 0.0103 | 0.0570 | 0.861 | 0.861 | 0.25 | 43.3 | Fe 33%, F 33%, Ni 32% |
| 162.9 | A | 0.0020 | 0.0160 | 0.201 | 0.181 | 0.31 | 9.0 | F 45%, Fe 38%, Ni 17% |
| 163.0 | A | 0.0004 | 0.0068 | 0.0656 | 0.0870 | 0.45 | 4.3 | F 40%, Fe 32%, Ni 25% |
| 165.6 | A | 0.0002 | 0.0056 | 0.0467 | 0.0506 | 0.56 | 2.4 | F 42%, Fe 29%, Ni 26% |
| 167.1 | A | 0.0010 | 0.0093 | 0.109 | 0.126 | 0.34 | 6.0 | Ni 50%, F 27%, Fe 16% |
| 169.6 | A | 0.0001 | 0.0032 | 0.0276 | 0.0250 | 0.54 | 1.2 | F 62%, Fe 25% |
| 172.9 | A | 0.0017 | 0.0139 | 0.175 | 0.119 | 0.31 | 5.4 | F 52%, Fe 25%, Ni 20% |
| 173.6 | A | 0.0001 | 0.0035 | 0.0304 | 0.0479 | 0.52 | 2.1 | F 45%, Ni 27%, Fe 26% |
| 175.5 | A | 0.0007 | 0.0101 | 0.102 | 0.130 | 0.42 | 5.7 | Fe 44%, F 32%, Ni 23% |
| 177.3 | A | 0.0009 | 0.0166 | 0.158 | 0.150 | 0.46 | 6.5 | Ni 39%, F 30%, Fe 28% |
| 178.2 | A | 0 | 0.0102 | 0.0724 | 0.101 | 0.73 | 4.3 | F 43%, Fe 31%, Ni 25% |
| 180.8 | A | 0.0027 | 0.0189 | 0.255 | 0.202 | 0.29 | 8.4 | F 44%, Fe 44% |
| 182.2 | A | 0.0027 | 0.0416 | 0.413 | 0.365 | 0.43 | 15.0 | F 38%, Fe 38%, Ni 22% |
| 184.7 | A | 0.0018 | 0.0362 | 0.333 | 0.397 | 0.48 | 16.0 | Fe 43%, F 34%, Ni 22% |
| 187.8 | A | 0.0012 | 0.0098 | 0.122 | 0.199 | 0.31 | 7.8 | F 58%, Fe 22%, Ni 19% |
| 189.8 | A | 0.0027 | 0.0138 | 0.217 | 0.229 | 0.24 | 8.8 | F 39%, Ni 35%, Fe 25% |
| 195.3 | A | 0.0090 | 0.0107 | 0.480 | 0.437 | 0.07 | 16.1 | F 53%, Fe 24%, Ni 22% |
| 197.7 | A | 0.0011 | 0.0035 | 0.0741 | 0.0618 | 0.17 | 2.2 | F 61%, Fe 25% |
| 201.3 | A | 0.0022 | 0.0295 | 0.305 | 0.215 | 0.41 | 7.5 | F 63%, Fe 25% |
| 201.6 | A | 0.0006 | 0.0140 | 0.124 | 0.157 | 0.51 | 5.5 | F 66%, Fe 20% |
| 205.0 | A | 0 | 0.0113 | 0.0794 | 0.0991 | 0.74 | 3.4 | F 62%, Fe 20%, Ni 18% |
| 206.9 | A | 0.0020 | 0.0173 | 0.209 | 0.186 | 0.33 | 6.2 | F 46%, Ni 29%, Fe 24% |
| 210.2 | A | 0 | 0.0064 | 0.0451 | 0.0568 | 0.75 | 1.8 | F 57%, Fe 28% |
| 218.9 | A | 0.0004 | 0.0101 | 0.0882 | 0.100 | 0.53 | 3.1 | F 71%, Ni 19% |
| 219.3 | A | 0.0022 | 0.0179 | 0.226 | 0.197 | 0.31 | 6.0 | F 61%, Ni 28% |
| 227.3 | A | 0.0019 | 0.0108 | 0.159 | 0.176 | 0.26 | 5.1 | F 39%, Ni 31%, Fe 30% |
| 229.5 | A | 0.0013 | 0.0666 | 0.526 | 0.511 | 0.61 | 14.4 | F 54%, Fe 29% |
| 235.5 | A | 0.0003 | 0.0621 | 0.450 | 0.465 | 0.71 | 12.6 | F 80% |
| 238.6 | A | 0.0017 | 0.0261 | 0.260 | 0.220 | 0.43 | 5.9 | F 60%, Ni 19%, Fe 19% |
| 241.9 | A | 0 | 0.0773 | 0.542 | 0.724 | 0.75 | 18.8 | F 58%, Fe 22%, Ni 18% |
| 244.1 | A | 0.0049 | 0.0883 | 0.838 | 0.739 | 0.46 | 18.9 | F 68%, Ni 21% |
| 245.7 | A | 0.0005 | 0.0765 | 0.556 | 0.449 | 0.70 | 11.4 | F 67%, Ni 17%; stretches Ni–F |
| 247.9 | A | 0 | 0.0248 | 0.174 | 0.224 | 0.74 | 5.6 | F 55%, Ni 29% |
| 254.0 | A | 0.0030 | 0.0516 | 0.496 | 0.575 | 0.45 | 13.8 | F 76%; stretches Ni–F |
| 254.8 | A | 0.0003 | 0.0692 | 0.500 | 0.437 | 0.71 | 10.5 | F 52%, Fe 25%, Ni 18% |
| 257.0 | A | 0.0033 | 0.0955 | 0.817 | 0.742 | 0.54 | 17.5 | F 69% |
| 260.8 | A | 0.0028 | 0.0132 | 0.218 | 0.219 | 0.22 | 5.1 | Fe 39%, Ni 36%, F 24% |
| 265.8 | A | 0.0228 | 0.0976 | 1.71 | 1.73 | 0.21 | 38.9 | F 44%, Ni 27%, Fe 26% |
| 267.2 | A | 0.0006 | 0.0437 | 0.334 | 0.340 | 0.65 | 7.6 | F 45%, Fe 31%, Ni 23% |
| 268.9 | A | 0.0014 | 0.0218 | 0.215 | 0.221 | 0.44 | 4.9 | F 41%, Ni 30%, Fe 28% |
| 270.4 | A | 0.0039 | 0.155 | 1.26 | 1.28 | 0.58 | 27.9 | F 60%, Fe 24%, Ni 15% |
| 271.3 | A | 0.0794 | 0.160 | 4.69 | 4.60 | 0.11 | 100.0 | F 51%, Fe 23%, Ni 22% |
| 274.2 | A | 0.0027 | 0.0456 | 0.439 | 1.02 | 0.45 | 21.9 | Fe 40%, Ni 35%, F 24% |
| 275.9 | A | 0.0032 | 0.194 | 1.50 | 1.13 | 0.63 | 24.0 | F 52%, Fe 32%, Ni 15% |
| 277.8 | A | 0 | 0.121 | 0.849 | 0.813 | 0.75 | 17.0 | F 64%, Ni 18%, Fe 18% |
| 280.8 | A | 0.0043 | 0.131 | 1.12 | 1.10 | 0.55 | 22.6 | F 68%, Fe 17% |
| 283.9 | A | 0.0014 | 0.0608 | 0.486 | 0.504 | 0.60 | 10.2 | F 38%, Fe 33%, Ni 28% |
| 284.0 | A | 0.0023 | 0.0515 | 0.462 | 0.420 | 0.50 | 8.5 | F 59%, Fe 27% |
| 285.6 | A | 0 | 0.0345 | 0.241 | 0.245 | 0.75 | 4.9 | F 93% |
| 288.7 | A | 0 | 0.106 | 0.743 | 0.770 | 0.75 | 15.2 | F 61%, Fe 25% |
| 289.4 | A | 0.0071 | 0.0139 | 0.418 | 0.439 | 0.11 | 8.6 | F 65%, Fe 17% |
| 294.1 | A | 0.0012 | 0.0809 | 0.620 | 0.609 | 0.64 | 11.7 | F 72%, Fe 16% |
| 295.4 | A | 0.0002 | 0.0291 | 0.212 | 0.200 | 0.70 | 3.8 | F 67%, Fe 20% |
| 298.7 | A | 0 | 0.0323 | 0.228 | 0.215 | 0.74 | 4.0 | F 44%, Ni 26%, Fe 24% |
| 304.1 | A | 0.0001 | 0.108 | 0.761 | 0.760 | 0.75 | 13.9 | F 57%, Fe 20%, Ni 17% |
| 307.8 | A | 0.0033 | 0.0087 | 0.209 | 0.151 | 0.14 | 2.7 | F 44%, Fe 27%, Ni 25% |
| 308.1 | A | 0.0002 | 0.0240 | 0.177 | 0.187 | 0.69 | 3.4 | Fe 34%, F 32%, Ni 30% |
| 314.0 | A | 0.0017 | 0.0437 | 0.382 | 0.377 | 0.52 | 6.6 | F 51%, Fe 25%, Ni 20% |
| 317.7 | A | 0.0025 | 0.104 | 0.841 | 0.685 | 0.59 | 11.7 | F 51%, Ni 21% |
| 319.4 | A | 0 | 0.0234 | 0.164 | 0.277 | 0.75 | 4.7 | F 53%, Fe 25%, Ni 20% |
| 324.7 | A | 0.0059 | 0.129 | 1.17 | 1.14 | 0.50 | 18.8 | F 63%, Ni 20% |
| 325.9 | A | 0.0014 | 0.0353 | 0.311 | 0.350 | 0.52 | 5.8 | F 60%, Ni 19%, Fe 16% |
| 328.0 | A | 0.0033 | 0.0714 | 0.646 | 0.499 | 0.50 | 8.1 | F 68%, Fe 25% |
| 332.2 | A | 0.0002 | 0.0180 | 0.133 | 0.149 | 0.68 | 2.4 | F 70%, Fe 19% |
| 337.3 | A | 0.0004 | 0.0029 | 0.0369 | 0.0401 | 0.31 | 0.6 | F 72%, Fe 21% |
| 343.3 | A | 0.0010 | 0.0053 | 0.0811 | 0.200 | 0.24 | 3.1 | F 69%, Fe 22% |
| 345.3 | A | 0.0004 | 0.0632 | 0.459 | 0.417 | 0.71 | 6.3 | F 75%, Fe 16% |
| 348.6 | A | 0.0088 | 0.0411 | 0.685 | 0.495 | 0.22 | 7.4 | F 72%; stretches Ni–F |
| 351.4 | A | 0.0102 | 0.0534 | 0.835 | 0.945 | 0.24 | 13.9 | F 80% |
| 353.7 | A | 0.0004 | 0.0131 | 0.108 | 0.190 | 0.57 | 2.8 | F 80% |
| 355.1 | A | 0.0045 | 0.0454 | 0.522 | 0.662 | 0.35 | 9.6 | F 69%; stretches Ni–F |
| 356.1 | A | 0.0045 | 0.0149 | 0.306 | 0.428 | 0.17 | 6.2 | F 78% |
| 356.9 | A | 0.0167 | 0.0049 | 0.786 | 0.690 | 0.02 | 9.9 | F 77% |
| 360.0 | A | 0.0199 | 0.0327 | 1.12 | 0.783 | 0.10 | 11.1 | F 52%, O 24%, Ni 16%; stretches Ni–F |
| 360.8 | A | 0.0002 | 0.0140 | 0.107 | 0.327 | 0.65 | 4.6 | F 80%, Fe 15% |
| 365.9 | A | 0.0228 | 0.0397 | 1.30 | 0.808 | 0.10 | 11.2 | F 69%, Ni 23%; stretches Ni–F |
| 369.1 | A | 0.0681 | 0.214 | 4.56 | 3.97 | 0.16 | 54.4 | F 81%; stretches Ni–F |
| 370.4 | A | 0.0014 | 0.0709 | 0.561 | 1.02 | 0.61 | 13.9 | F 75%, Ni 18%; stretches Ni–F |
| 373.0 | A | 0.0270 | 0.0242 | 1.39 | 0.883 | 0.06 | 11.9 | F 62%, O 18%; stretches Ni–F |
| 375.9 | A | 0 | 0.0413 | 0.289 | 0.480 | 0.75 | 6.4 | F 66%; stretches Ni–F |
| 378.5 | A | 0.0011 | 0.0267 | 0.238 | 0.273 | 0.51 | 3.6 | F 73%; stretches Ni–F |
| 383.5 | A | 0 | 0.147 | 1.03 | 0.997 | 0.75 | 13.0 | F 65%, O 21%; stretches Ni–F |
| 386.6 | A | 0.0108 | 0.0104 | 0.560 | 0.652 | 0.06 | 8.4 | F 81%; stretches Ni–F |
| 386.9 | A | 0.0196 | 0.0353 | 1.13 | 0.843 | 0.10 | 10.8 | F 57%, O 27%; stretches Ni–F |
| 392.9 | A | 0.0007 | 0.0076 | 0.0852 | 0.274 | 0.36 | 3.4 | F 80%; stretches Ni–F |
| 396.6 | A | 0.0009 | 0.0095 | 0.108 | 0.104 | 0.36 | 1.3 | F 77%; stretches Ni–F |
| 397.6 | A | 0.0005 | 0.0336 | 0.258 | 0.402 | 0.64 | 5.0 | F 57%, O 29%; stretches Ni–F |
| 399.4 | A | 0 | 0.0826 | 0.578 | 0.519 | 0.75 | 6.4 | F 66%, O 19%; stretches Ni–F |
| 406.2 | A | 0.0021 | 0.0515 | 0.455 | 0.510 | 0.51 | 6.1 | F 57%, O 29% |
| 410.6 | A | 0.0207 | 0.104 | 1.66 | 1.24 | 0.23 | 14.7 | F 73%; stretches Ni–F |
| 414.6 | A | 0.0001 | 0.0287 | 0.203 | 0.358 | 0.74 | 4.2 | F 76%; stretches Ni–F |
| 418.2 | A | 0.0020 | 0.0405 | 0.373 | 0.410 | 0.48 | 4.7 | F 86%; stretches Ni–F |
| 423.5 | A | 0.0002 | 0.0279 | 0.204 | 0.215 | 0.70 | 2.4 | F 69%; stretches Ni–F |
| 424.0 | A | 0.0007 | 0.0091 | 0.0957 | 0.150 | 0.40 | 1.7 | F 74%; stretches Ni–F |
| 429.4 | A | 0.0009 | 0.0317 | 0.261 | 0.283 | 0.57 | 3.1 | F 77%; stretches Ni–F |
| 432.3 | A | 0.0033 | 0.0370 | 0.405 | 0.385 | 0.38 | 4.2 | O 54%, F 28%, Ni 16% |
| 434.4 | A | 0.0016 | 0.0108 | 0.147 | 0.311 | 0.28 | 3.4 | F 81%; stretches Ni–F |
| 441.5 | A | 0.0021 | 0.323 | 2.36 | 2.28 | 0.70 | 24.2 | F 47%, O 40%; stretches Fe–O and Ni–F |
| 452.7 | A | 0.0678 | 0.193 | 4.40 | 3.61 | 0.15 | 37.1 | O 61%, F 24% |
| 455.0 | A | 0.0004 | 0.0106 | 0.0920 | 0.230 | 0.53 | 2.4 | F 75%; stretches Ni–F |
| 458.9 | A | 0.0002 | 0.0245 | 0.180 | 0.237 | 0.69 | 2.4 | F 80%; stretches Ni–F |
| 462.2 | A | 0.0124 | 0.0583 | 0.966 | 1.12 | 0.22 | 11.2 | F 73%, O 17%; stretches Ni–F |
| 466.1 | A | 0.0013 | 0.0506 | 0.415 | 0.467 | 0.58 | 4.6 | F 63%, O 26%; stretches Ni–F |
| 469.7 | A | 0.0005 | 0.0314 | 0.243 | 0.269 | 0.63 | 2.6 | F 81%; stretches Ni–F |
| 473.3 | A | 0.0311 | 0.0822 | 1.97 | 2.00 | 0.14 | 19.3 | F 71%, O 20% |
| 477.5 | A | 0.0031 | 0.0285 | 0.341 | 0.357 | 0.34 | 3.4 | F 60%, O 32% |
| 482.0 | A | 0.0281 | 0.0680 | 1.74 | 1.34 | 0.13 | 12.6 | F 55%, O 37% |
| 487.9 | A | 0.0027 | 0.120 | 0.963 | 1.02 | 0.60 | 9.5 | O 64%, F 26%; stretches Fe–O |
| 514.2 | A | 0.0373 | 0.0390 | 1.95 | 1.76 | 0.06 | 15.2 | F 98%; stretches Ni–F |
| 517.2 | A | 0.0003 | 0.0472 | 0.342 | 0.494 | 0.71 | 4.2 | F 92%; stretches Ni–F |
| 520.8 | A | 0.0108 | 0.0524 | 0.855 | 0.652 | 0.23 | 5.5 | F 87%; stretches Ni–F |
| 526.5 | A | 0.0326 | 0.0076 | 1.52 | 1.74 | 0.02 | 14.5 | F 80%; stretches Ni–F |
| 531.4 | A | 0.0184 | 0.105 | 1.56 | 2.25 | 0.25 | 18.7 | F 52%, O 34% |
| 531.8 | A | 0.0503 | 0.0772 | 2.81 | 2.86 | 0.09 | 23.6 | O 48%, F 41% |
| 549.1 | A | 0.136 | 0.867 | 12.2 | 8.11 | 0.27 | 64.3 | O 85%; stretches Fe–O |
| 560.9 | A | 0.135 | 0.252 | 7.86 | 5.11 | 0.11 | 39.4 | O 68%, F 17%; stretches Fe–O |
| 584.0 | A | 0.0136 | 0.520 | 4.25 | 4.25 | 0.58 | 31.1 | O 84%; stretches Fe–O |

The Raman tensors are static ones, which hold for a laser well below the crystal's electronic transitions. On its k-mesh, r²SCAN+rVV10+U gives a gap of 2.42 eV and a smallest direct gap of 2.63 eV. The HSE06 run for the field gives a gap of 2.80 eV on its own mesh. The laser's 2.33 eV is 0.09 eV below the smallest calculated gap, where the approach to resonance can already strengthen some lines more than others.

These gaps are only a guide to where absorption starts, since semilocal functionals tend to make gaps too small, a k-mesh can miss the band edges, and excitons are left out. The modes' frequencies and symmetries don't depend on the laser, but the strengths are those of scattering far from resonance, and a spectrum measured with this laser may have different ones.

A band gap doesn't give the energies of any transitions within the d shell of Fe and the d shell of Ni, which can lie below it. One near the laser's energy could change the lines' strengths.

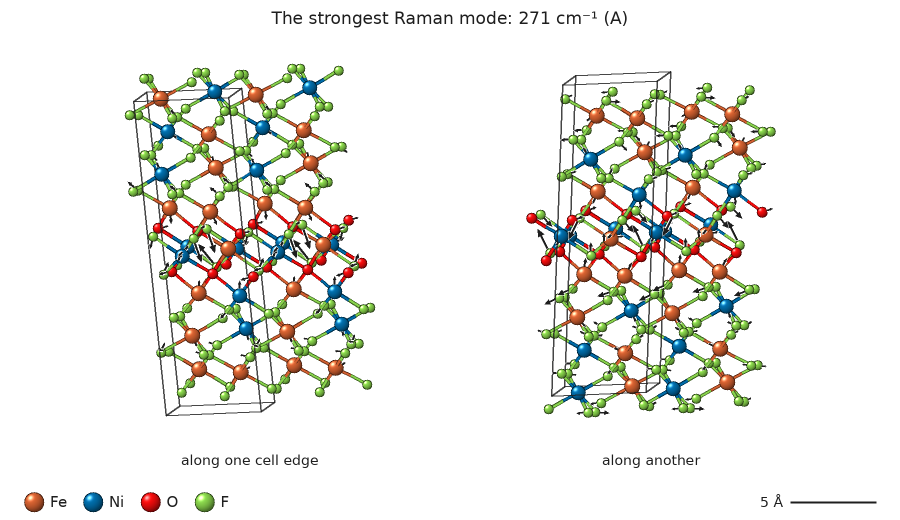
The strongest Raman mode of ordering F1-420 (P1), at 271 cm⁻¹ (A). Its kinetic energy and motion: F 51%, Fe 23%, Ni 22%. The arrows give the atoms' displacements, much enlarged and seen along two edges of the cell. Those under 15% of the largest are left out.

With each line a Lorentzian of 6 cm⁻¹, an assumed width, the spectrum's peaks are as follows, in % of the tallest.

| cm⁻¹ | Height |
| --- | --- |
| 43 | 4.5 |
| 51 | 7.3 |
| 64 | 16.1 |
| 75 | 9.4 |
| 87 | 25.4 |
| 98 | 14.4 |
| 104 | 14.4 |
| 108 | 14.2 |
| 116 | 13.3 |
| 126 | 21.6 |
| 141 | 22.7 |
| 162 | 40.0 |
| 183 | 26.0 |
| 195 | 17.1 |
| 201 | 14.6 |
| 219 | 9.4 |
| 230 | 16.1 |
| 244 | 31.5 |
| 256 | 30.8 |
| 271 | 100.0 |
| 304 | 15.0 |
| 318 | 15.9 |
| 325 | 20.8 |
| 356 | 25.7 |
| 369 | 49.2 |
| 386 | 19.4 |
| 398 | 10.7 |
| 410 | 13.1 |
| 424 | 6.2 |
| 434 | 8.4 |
| 442 | 17.6 |
| 453 | 25.8 |
| 462 | 12.6 |
| 473 | 15.8 |
| 482 | 11.7 |
| 488 | 9.0 |
| 515 | 13.0 |
| 532 | 29.3 |
| 549 | 40.6 |
| 561 | 26.4 |
| 584 | 19.2 |

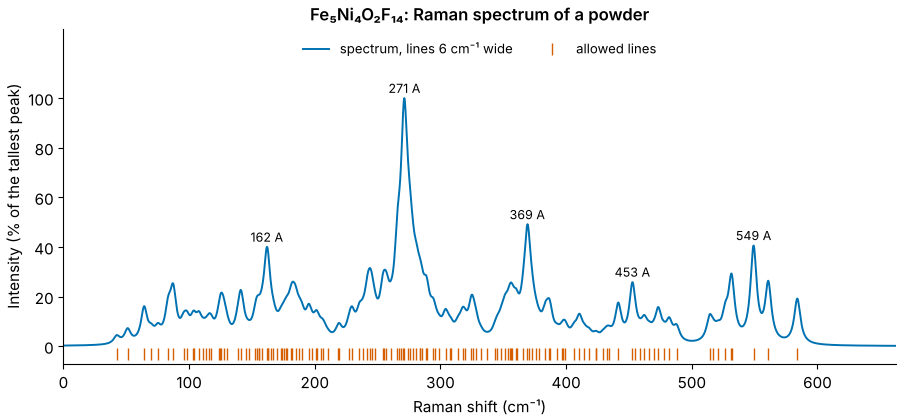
The Stokes Raman spectrum of a powder of ordering F1-420 (P1), for a laser at 532 nm and 300 K, with resonance left out, with an assumed width of 6 cm⁻¹. The ticks mark every real line that symmetry allows.

## Error bars

Strong modes were repeated from a mesh of 4×4×1, which returned:

| cm⁻¹ | Symmetry | Q | At +Q | At −Q |
| --- | --- | --- | --- | --- |
| 549.1 | A | 0.1730 | 2.690384 2.753294 2.598705 0.013459 -0.018540 0.073145 | 2.693882 2.758607 2.598354 0.013155 -0.016977 0.075566 |
| 441.5 | A | 0.2747 | 2.691589 2.754435 2.599037 0.014888 -0.017280 0.073972 | 2.692347 2.756756 2.597684 0.011569 -0.018303 0.074382 |

For the mode at 549 cm⁻¹ (A), the tensor above, which is averaged over the symmetry, has a summed square of 0.9848 Å⁴/amu. Times (8πQ/V)², with V = 574.69 Å³, that is 5.64e-05 for the change in ε∞. The repeat gives 5.739e-05, which differs by 2%, rounded up. For the mode at 441 cm⁻¹ (A), the tensor above, which is averaged over the symmetry, has a summed square of 0.2217 Å⁴/amu. Times (8πQ/V)², with V = 574.69 Å³, that is 3.2e-05 for the change in ε∞. The repeat gives 3.229e-05, which differs by 1%, rounded up. The areas are uncertain by about as much.

The error bars are numerical, and rounded up. They leave out the functional's own error, which is usually the larger, and all effects of temperature.

```
Our DFT code, HSE06 with spin, ε∞ of a frozen mode: 50 atoms (P1 at rest), 3×3×1 k-points, 500 eV, 7.9 min (median of 117 runs) on one NVIDIA GB200 GPU
Our DFT code, HSE06 with spin, ε∞ of a frozen mode, from a finer mesh: 50 atoms (P1 at rest), 4×4×1 k-points, 500 eV, 12.9 min (median of 4 runs) on one NVIDIA GB200 GPU
```

## Limits

The polarisability is the static one. Widths are assumed, and overtones and longitudinal lines are left out.
